# Polymorphs under pressure: MnAsTe4F, polymorph S1

DFT here is VASP in r²SCAN+rVV10.

The nominal charges in MnAsTe4F are Mn +4, As +5, Te -2 and F -1.

## The polymorphs of MnAsTe4F under pressure

Pressure favours the denser polymorph, since its free energy rises at a rate equal to its volume. All are counted from S1, which has the lowest free energy at 300 K among those calculated in DFT, though it need not have the lowest static energy. To first order, one that lies ΔF above it and differs in volume by ΔV overtakes it at P = −ΔF/ΔV, where one GPa times one Å³ is 6.2415 meV. The static energy ΔE gives a second estimate, without vibrations or the orderings' entropy.

No new runs are needed for this. A static energy is that of the polymorph's lowest state, as it was relaxed for the ranking in r²SCAN+rVV10 without a U and with spins started parallel, with no spin–orbit coupling, and a volume is the mean over its states by their shares at 300 K. The free energies are those of the polymorphs' ranking, which adds the learned potential's harmonic vibrations and the orderings' entropy to DFT's energies. A relaxation settles a volume only roughly, so a ΔV within a chosen 0.5%, here 0.133 Å³/atom, is taken to leave the crossing unresolved.

| polymorph | volume (Å³/atom) | ΔV (Å³/atom) | ΔF at 300 K (meV/atom) | static ΔE (meV/atom) | crossing at 300 K (GPa) | static crossing (GPa) |
| --- | --- | --- | --- | --- | --- | --- |
| S1 | 26.615 | 0.000 | 0.00 | 0.00 | — | — |
| S4 | 26.518 | -0.097 | +3.39 | +4.95 | unresolved | unresolved |
| S5 | 26.472 | -0.143 | +8.92 | +9.03 | above 5.2 | above 5.2 |
| S6 | 26.466 | -0.149 | +11.63 | +11.96 | above 5.2 | above 5.2 |
| S10 | 26.412 | -0.203 | +12.53 | +15.68 | above 5.2 | above 5.2 |
| S7 | 27.652 | +1.037 | +14.24 | +15.94 | none | none |
| S49 | 26.511 | -0.104 | +16.00 | +19.69 | unresolved | unresolved |
| S15 | 26.624 | +0.009 | +16.29 | +19.35 | unresolved | unresolved |
| S26 | 27.399 | +0.784 | +16.87 | +20.76 | none | none |
| S40 | 26.375 | -0.240 | +17.12 | +21.06 | above 5.2 | above 5.2 |
| S38 | 26.382 | -0.233 | +17.39 | +21.17 | above 5.2 | above 5.2 |
| S32 | 27.350 | +0.735 | +18.98 | +21.06 | none | none |
| S101 | 26.666 | +0.051 | +23.06 | +25.44 | unresolved | unresolved |

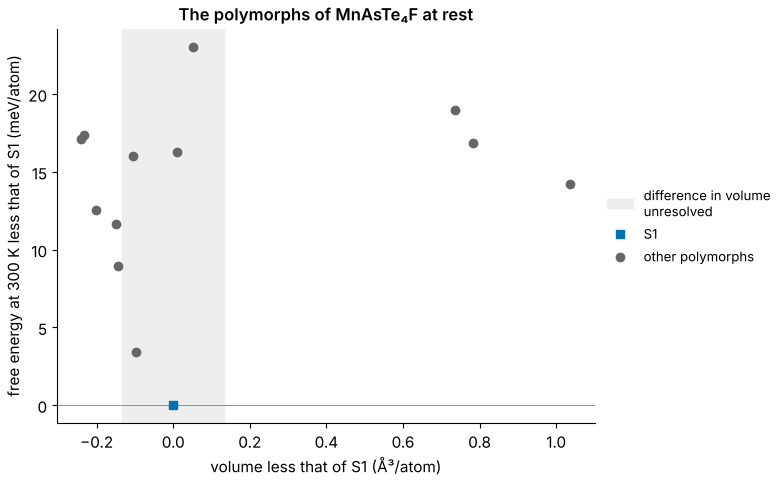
Each polymorph's free energy at 300 K against its static volume, both counted from those of S1. Pressure favours the points to the left.

First order neglects that two polymorphs may compress differently, so it holds only at a pressure that is small beside the bulk modulus. That of S1 is 26.1 GPa, and the order is followed to a fifth of it, 5.2 GPa. No polymorph that is more than 0.5% denser overtakes S1 at 300 K up to 5.2 GPa. Allowing for a volume that is up to 0.133 Å³/atom smaller than calculated, S4 and S5 might overtake S1 below 5.2 GPa.

### How far to trust it

The thermal terms are the learned potential's and harmonic, which is poor for a polymorph with soft modes, and nothing here measures their error. The volumes are static ones at rest, so thermal expansion is left out. Only polymorphs that were calculated in DFT are compared, so a denser one that is high at rest would be missed, and so would decomposition into other compounds. The first-order comparison has no U, whose effect on that order wasn't calculated.
